# Growing a film: the amorphous limit and substrates: Li4MgN2O8, polymorph F1

The nominal charges in Li4MgN2O8 are Li +1, Mg +2, N +5 and O -2.

Five copies of S1, of 120 atoms each, were melted in the learned potential at 2500 K, which is superheated and no melting point, and held there for 8 ps. Each liquid was relaxed as it stood, and also cooled from 1875 to 500 K at 43 K/ps and then relaxed.

To melt it, the crystal was expanded and heated in steps. The slowest element's mean square displacement in each step, as the median of the five, and then in each held liquid over its second half:
```
1200 K  0.49 Å²
1600 K  1.30 Å²
2000 K  4.28 Å²
2500 K  6.92 Å²
in the liquids: 14.6 16.1 10.1 5.2 18.0 Å²
```

Energies in meV/atom at 0 K. Strongest Bragg peak (S1 has 0.79; above 0.5 not counted as a glass). Share of the nominal anions bonded to another one.
```
melt  quench   E - E(S1)  V/V(S1)  Bragg peak  paired anions
   1  at once     +131.3     1.21        0.14           0.09
   2  at once     +104.2     1.17        0.11           0.09
   3  at once     +117.3     1.21        0.11           0.06
   4  at once     +156.0     1.26        0.17           0.19
   5  at once      +98.7     1.18        0.14           0.09
   1  cooled       +75.3     1.19        0.14           0.12
   2  cooled       +80.7     1.17        0.13           0.09
   3  cooled       +69.7     1.18        0.13           0.09
   4  cooled      +121.2     1.20        0.17           0.20
   5  cooled       +78.9     1.17        0.14           0.09
at once: 5 glasses, lowest +98.7, mean +121.5, standard deviation 23.0
cooled: 5 glasses, lowest +69.7, mean +85.2, standard deviation 20.6
```

The samples are small and were cooled in picoseconds, so a real amorphous film would lie lower, and the limit is an upper bound. The standard deviation is between melts, and leaves out the error of the potential. Only lattices were compared, with nothing calculated of the interface or of reactions at it. Matches in large cells often arise by chance. The glasses have more bonds between anions than the crystal, so they aren't quite the same compound in another arrangement.

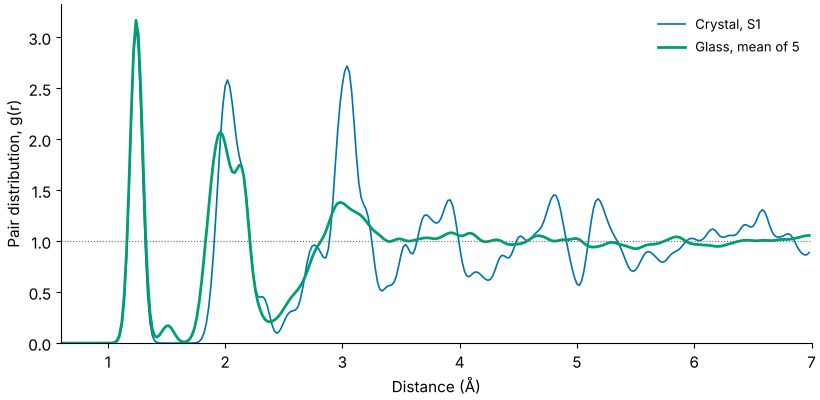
The pair distribution of all atoms in S1 and in the cooled glasses, broadened by 0.05 Å.

Each close polymorph's matches follow. Planes are indexed in the conventional cell on the first line, and a positive strain stretches the film.

```
F1: C2/c, a b c 22.375 3.076 8.280, angles 90.0 95.6 90.0, from DFT, at this ordering's positions with shared sites taken as one
substrate  face        film plane  cells, film:substrate  area (Å²)  film's strains (%)
SiC        (0 0 0 1)   (2 0 -1)                      1:5       40.9  +0.43 -0.08
AlN        (0 0 0 1)   (2 0 -1)                      1:5       41.7  +1.32 +0.81
MgF2       (1 1 0)     (2 0 -1)                      2:4       78.8  -1.51 -1.94
substrates that match: 3 of 29
```

```
S40: P1, a b c 3.012 7.328 13.832, angles 75.4 88.0 89.0, from DFT
substrate  face        film plane  cells, film:substrate  area (Å²)  film's strains (%)
MgO        (0 0 1)     (0 0 1)                       2:5       43.8  +1.28 -1.98
SiC        (0 0 0 1)   (0 1 -1)                     2:13      106.4  +2.16 +0.49
InP        (0 0 1)     (0 1 2)                       2:6      104.0  +1.43 -2.38
BaF2       (1 1 0)     (0 1 2)                       2:4      107.5  +2.51 -0.09
substrates that match: 4 of 29
```

```
S51: P1, a b c 3.004 7.411 13.440, angles 78.6 87.5 88.4, from DFT
substrate  face        film plane  cells, film:substrate  area (Å²)  film's strains (%)
MgO        (0 0 1)     (0 0 1)                       2:5       43.8  +0.78 -2.31
InP        (0 0 1)     (0 1 2)                       2:6      104.0  -1.21 -2.31
BaF2       (1 1 0)     (0 1 2)                       2:4      107.5  +2.67 -2.77
substrates that match: 3 of 29
```

```
S47: P1, a b c 3.010 7.306 13.876, angles 104.8 90.1 91.4, from DFT
substrate  face        film plane  cells, film:substrate  area (Å²)  film's strains (%)
MgO        (0 0 1)     (0 0 1)                       2:5       43.8  +1.77 -2.06
InP        (0 0 1)     (0 1 1)                       2:6      104.0  +2.38 -2.25
SiC        (0 0 0 1)   (0 1 -2)                     2:13      106.4  +2.55 -0.84
BaF2       (1 1 0)     (0 1 1)                       2:4      107.5  +2.59 +0.91
substrates that match: 4 of 29
```

```
S43: P-1, a b c 3.010 7.529 13.290, angles 101.4 91.8 92.0, from DFT
substrate  face        film plane  cells, film:substrate  area (Å²)  film's strains (%)
MgF2       (1 1 0)     (0 1 0)                       1:2       39.4  +1.37 -2.85
MgO        (1 1 1)     (0 0 1)                       2:6       45.5  +2.88 -2.29
BaF2       (1 1 0)     (0 1 0)                       2:3       80.6  +2.99 -2.09
InP        (1 1 0)     (0 1 1)                       2:4       98.0  +0.87 -2.29
TiO2       (1 1 0)     (0 1 1)                       2:5       95.6  -1.48 -2.39
substrates that match: 5 of 29
```

```
S54: P1, a b c 3.012 7.354 13.830, angles 105.2 92.3 90.1, from DFT
substrate  face        film plane  cells, film:substrate  area (Å²)  film's strains (%)
MgO        (0 0 1)     (0 0 1)                       2:5       43.8  +0.64 -1.73
SiC        (0 0 0 1)   (0 1 -2)                     2:13      106.4  +2.16 -0.34
InP        (0 0 1)     (0 1 1)                       2:6      104.0  +2.74 -2.76
substrates that match: 3 of 29
```

```
S45: P1, a b c 3.009 7.244 14.105, angles 104.3 90.4 90.3, from DFT
substrate  face        film plane  cells, film:substrate  area (Å²)  film's strains (%)
MgO        (0 0 1)     (0 0 1)                       2:5       43.8  +2.19 -1.63
InP        (0 0 1)     (0 1 1)                       2:6      104.0  +1.65 -2.19
BaF2       (1 1 0)     (0 1 1)                       2:4      107.5  +2.48 +0.36
SiC        (0 0 0 1)   (0 1 -2)                     2:13      106.4  +2.84 -2.03
substrates that match: 4 of 29
```

```
S53: P2_1, a b c 7.509 3.004 13.323, angles 90.0 101.3 90.0, from DFT
substrate  face        film plane  cells, film:substrate  area (Å²)  film's strains (%)
MgF2       (1 1 0)     (1 0 0)                       1:2       39.4  +0.87 -2.45
TiO2       (1 1 0)     (1 0 0)                       1:2       38.3  -1.75 -2.71
MgO        (0 0 1)     (0 0 1)                       2:5       43.8  -1.44 -1.45
SiC        (0 0 0 1)   (1 0 2)                       1:8       65.5  +2.34 -2.96
BaF2       (1 1 0)     (1 0 0)                       2:3       80.6  +2.63 -1.83
InP        (1 1 0)     (1 0 1)                       2:4       98.0  +0.73 -2.02
substrates that match: 6 of 29
```

```
S64: P1, a b c 3.011 7.327 13.836, angles 103.8 92.9 90.9, from DFT
substrate  face        film plane  cells, film:substrate  area (Å²)  film's strains (%)
MgO        (0 0 1)     (0 0 1)                       2:5       43.8  +1.24 -1.90
SiC        (0 0 0 1)   (0 1 -2)                     2:13      106.4  +2.17 -1.53
substrates that match: 2 of 29
```

```
S222: P1, a b c 3.265 7.258 13.913, angles 90.3 96.5 90.7, from DFT
substrate  face        film plane  cells, film:substrate  area (Å²)  film's strains (%)
ZnO        (0 0 0 1)   (0 1 0)                       1:5       45.2  +1.22 -1.07
MgO        (0 0 1)     (0 1 1)                      2:12      105.2  +2.04 +0.81
Cu         (1 1 1)     (0 1 1)                      2:19      104.3  +2.05 -0.02
CaF2       (1 1 0)     (0 1 1)                       2:5      103.6  +2.23 -0.90
Si         (1 1 0)     (0 1 1)                       2:5      104.4  +2.64 -0.50
GaP        (1 1 0)     (0 1 1)                       2:5      104.6  +2.73 -0.41
substrates that match: 6 of 29
```

```
S229: P1, a b c 3.297 7.289 13.754, angles 90.1 90.7 90.3, from DFT
substrate  face        film plane  cells, film:substrate  area (Å²)  film's strains (%)
GaP        (1 1 1)     (0 1 0)                       2:7       89.7  +1.16 -2.25
Si         (1 1 1)     (0 1 0)                       2:7       89.5  +1.08 -2.33
CaF2       (1 1 1)     (0 1 0)                       2:7       88.8  +0.67 -2.72
CdTe       (1 1 0)     (0 1 0)                       2:3       90.3  +0.84 -1.28
ZnO        (0 0 0 1)   (0 1 0)                      2:10       90.4  +1.83 -2.10
Cu         (1 1 1)     (0 1 0)                      2:17       93.3  +2.61 +0.31
substrates that match: 7 of 29, the first 6 shown
```

Those substrates' conventional cells, in Å, as relaxed in r²SCAN+rVV10:
```
SiC      P6_3mc    3.074 3.074 10.063
AlN      P6_3mc    3.101 3.101 4.969
MgF2     P4_2/mnm  4.595 4.595 3.030
MgO      Fm-3m     4.187 4.187 4.187
InP      F-43m     5.887 5.887 5.887
BaF2     Fm-3m     6.166 6.166 6.166
TiO2     P4_2/mnm  4.583 4.583 2.951
ZnO      P6_3mc    3.231 3.231 5.201
Cu       Fm-3m     3.561 3.561 3.561
CaF2     Fm-3m     5.413 5.413 5.413
Si       Fd-3m     5.434 5.434 5.434
GaP      F-43m     5.439 5.439 5.439
CdTe     F-43m     6.523 6.523 6.523
```
